# The search for the structures of AlAg10B5Se6S8

The nominal charges in AlAg10B5Se6S8 are Al +3, Ag +1, B +3, Se -2 and S -2. A search relaxed 36295 starts, in cells of up to 60 atoms, and found 5193 distinct states, numbered from the lowest. These energies come from a learned interatomic potential, not from DFT, and are for static structures at zero pressure. They are in meV per atom above the lowest state. A structure is given by its space group, its conventional cell in Å and degrees, and one atom of each site, with its Wyckoff position and fractional coordinates. Wave vectors and meshes refer to the primitive cell that was calculated, which isn't always the one printed. An atom's neighbours are those within 1.2 times the distance of its nearest, with each distance scaled by the two atoms' covalent radii, and any within the sum of those radii.

## The course of the search

Of the states, 134 lie within 5 meV/atom of the lowest, 470 within 10, 1703 within 25, 3224 within 50 and 3766 within 100. After the first search, 3 more lineages each began from starts of their own, and then all were merged. Before the merger the first search ended at +6.2 meV/atom, and the others at +19.5, +11.6 and 0.0. No start reached the lowest state directly: it came from changing or reordering another, so a lower state may well exist. Within 50 meV/atom of it, starts reached 3213 states, 2562 of them only once and 124 twice. By the Chao1 estimate about 26245 more in that range were missed.

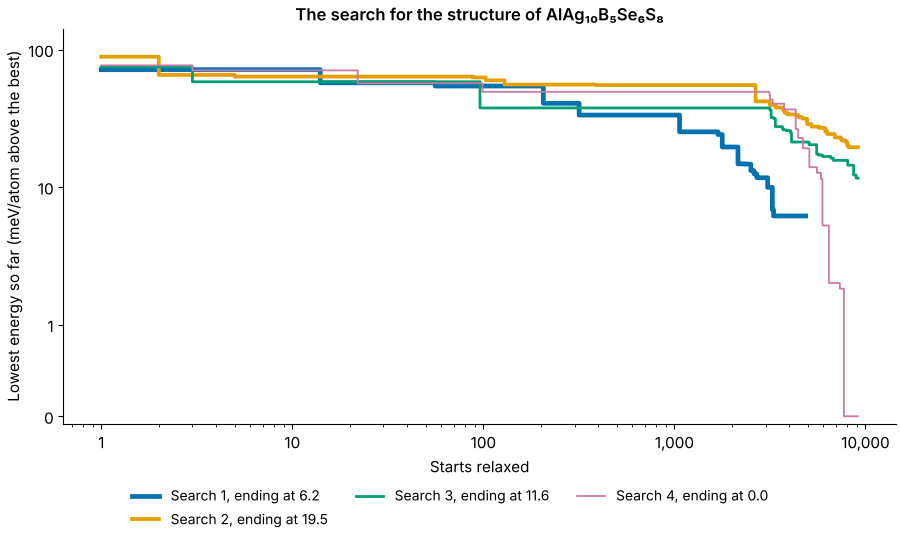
The lowest energy against the number of starts in 4 independent searches, which ended at 6.2, 19.5, 11.6 and 0.0 meV/atom above the lowest state. They were then merged, and 3,960 more starts, not shown, found nothing lower. The energy axis is linear up to 1 meV/atom and logarithmic above.

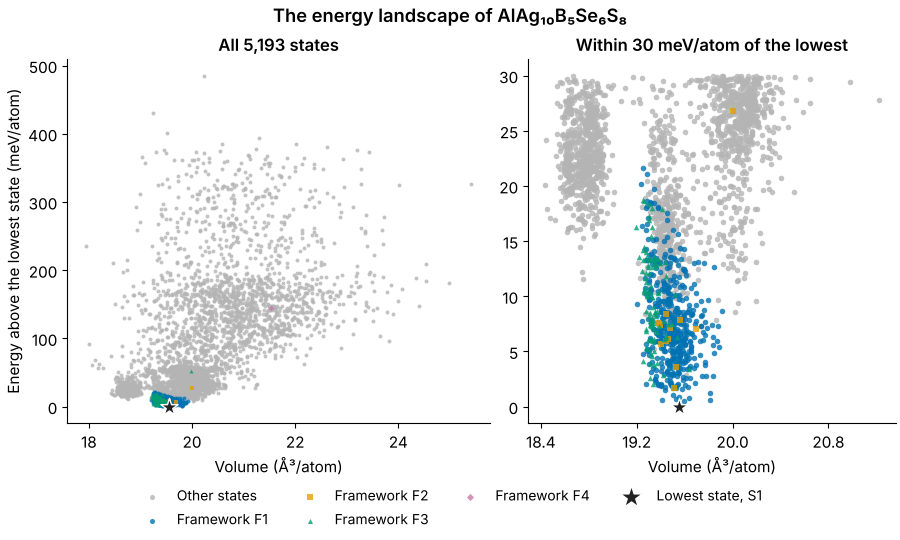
The energy and volume of the 5,193 states that the search relaxed fully, of which 2,327 lie within 30 meV/atom of the lowest. The lowest, S1, has space group P1 and 19.55 Å³/atom. Only the lower starts were followed to the end, so high states are under-counted. A framework's colour marks any state that loosely matches its geometry, in a cell of any size.

## The low-lying structures

S1, with 30 atoms in the cell that was calculated:
P1; a 7.419, b 8.230, c 10.656, α 68.0, β 82.1, γ 76.8
Al 0.401 0.278 0.519
Ag 0.512 0.942 0.280
Ag 0.384 0.801 0.575
Ag 0.581 0.210 0.011
Ag 0.471 0.763 0.073
Ag 0.962 0.166 0.797
Ag 0.885 0.050 0.468
Ag 0.692 0.429 0.126
Ag 0.795 0.424 0.480
Ag 0.292 0.872 0.826
Ag 0.733 0.906 0.758
B 0.104 0.088 0.111
B 0.197 0.714 0.330
B 0.003 0.493 0.964
B 0.765 0.604 0.753
B 0.954 0.765 0.115
Se 0.576 0.196 0.341
Se 0.318 0.091 0.968
Se 0.606 0.240 0.686
Se 0.546 0.565 0.885
Se 0.161 0.101 0.590
Se 0.736 0.668 0.243
S 0.976 0.729 0.943
S 0.000 0.471 0.800
S 0.280 0.574 0.494
S 0.734 0.743 0.581
S 0.176 0.625 0.203
S 0.049 0.322 0.125
S 0.153 0.952 0.299
S 0.904 0.022 0.059
Al has 4 Se/S at 2.33–2.42 Å; Ag has 2 to 4 Se/S at 2.54–2.95 Å; B has 3 or 4 Se/S at 1.78–2.07 Å; Ag–Ag contacts of 2.75 Å.
Volume 19.55 Å³/atom. Energy 0.0 meV/atom.
By those neighbours, no two Al share an anion; the Ag polyhedra share corners and edges with one another and form a three-dimensional network; the B polyhedra share corners with one another and form chains. All the bonds between cations and anions together form a three-dimensional network.

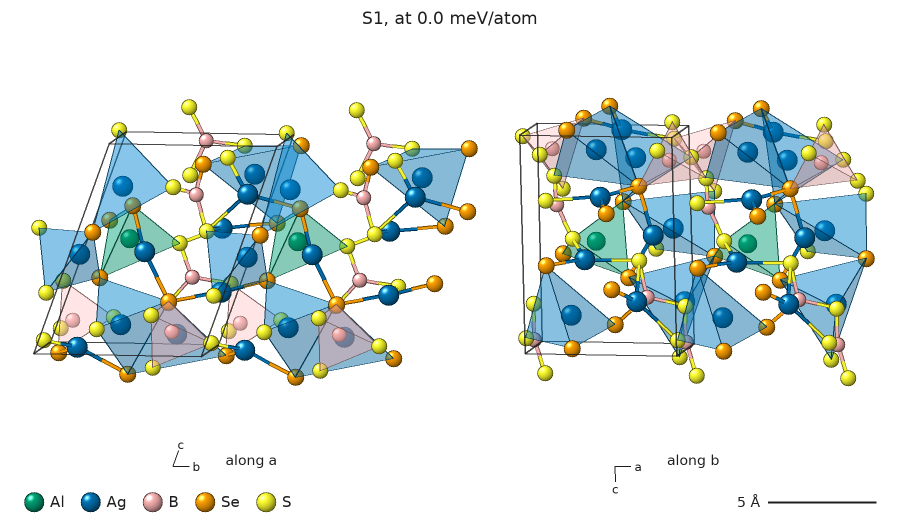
S1, at 0.0 meV/atom, seen along a (left) and along b (right), with its conventional cell outlined. Polyhedra are drawn round Al, Ag and B where four to nine neighbours enclose it.

S2, with 60 atoms in the cell that was calculated:
P1; a 7.346, b 10.827, c 15.808, α 106.1, β 101.6, γ 93.0
Al 0.379 0.113 0.606
Al 0.396 0.612 0.102
Ag 0.384 0.859 0.309
Ag 0.455 0.253 0.406
Ag 0.573 0.912 0.853
Ag 0.496 0.683 0.620
Ag 0.975 0.313 0.518
Ag 0.867 0.205 0.748
Ag 0.756 0.917 0.686
Ag 0.795 0.003 0.531
Ag 0.326 0.947 0.136
Ag 0.746 0.920 0.166
Ag 0.518 0.193 0.903
Ag 0.369 0.395 0.813
Ag 0.552 0.528 0.381
Ag 0.480 0.155 0.076
Ag 0.966 0.816 0.021
Ag 0.888 0.720 0.258
Ag 0.687 0.350 0.228
Ag 0.818 0.539 0.071
Ag 0.297 0.471 0.651
Ag 0.726 0.427 0.675
B 0.110 0.007 0.903
B 0.196 0.801 0.481
B 0.009 0.232 0.273
B 0.769 0.066 0.321
B 0.951 0.665 0.561
B 0.103 0.510 0.403
B 0.196 0.303 0.979
B 0.001 0.731 0.773
B 0.755 0.572 0.825
B 0.964 0.170 0.062
Se 0.537 0.072 0.740
Se 0.337 0.464 0.478
Se 0.620 0.211 0.555
Se 0.554 0.142 0.263
Se 0.145 0.243 0.656
Se 0.723 0.762 0.530
Se 0.574 0.573 0.232
Se 0.338 0.937 0.963
Se 0.605 0.716 0.040
Se 0.529 0.654 0.785
Se 0.152 0.734 0.153
Se 0.757 0.291 0.051
S 0.985 0.104 0.166
S 0.004 0.160 0.365
S 0.278 0.954 0.470
S 0.734 0.919 0.347
S 0.175 0.781 0.588
S 0.060 0.896 0.780
S 0.150 0.671 0.377
S 0.908 0.012 0.962
S 0.966 0.603 0.666
S 0.993 0.663 0.866
S 0.263 0.457 0.966
S 0.726 0.416 0.841
S 0.191 0.281 0.087
S 0.054 0.399 0.280
S 0.147 0.169 0.875
S 0.902 0.506 0.462
Al has 4 Se/S at 2.30–2.42 Å; Ag has 2 to 5 Se/S at 2.48–3.24 Å (uncounted ones from 2.89); B has 3 or 4 Se/S at 1.78–2.07 Å.
Volume 19.59 Å³/atom. Energy +0.5 meV/atom.
By those neighbours, no two Al share an anion; the Ag polyhedra share corners and edges with one another and form a three-dimensional network; the B polyhedra share corners with one another and form chains. All the bonds between cations and anions together form a three-dimensional network.

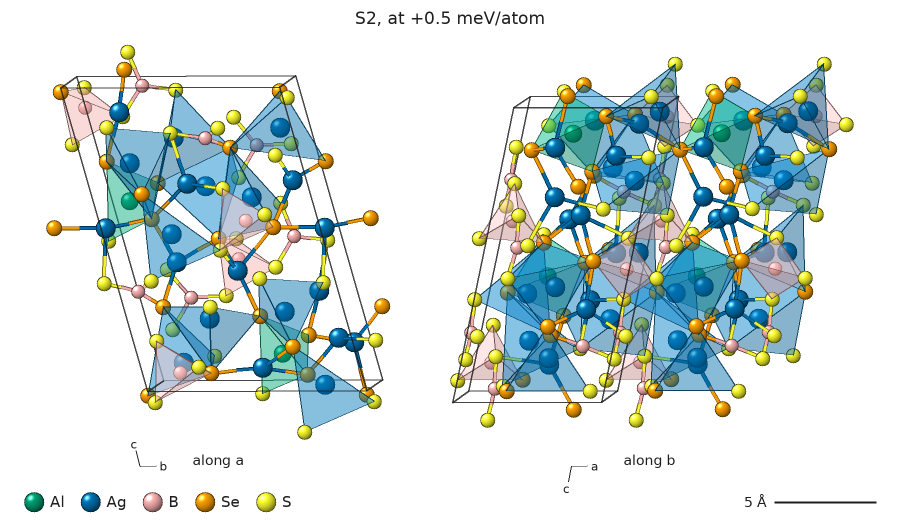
S2, at +0.5 meV/atom, seen along a (left) and along b (right), with its conventional cell outlined. Polyhedra are drawn round Al, Ag and B where four to nine neighbours enclose it.

S3, with 30 atoms in the cell that was calculated:
P1; a 7.417, b 8.224, c 10.816, α 68.5, β 82.2, γ 75.8
Al 0.387 0.283 0.511
Ag 0.561 0.104 0.129
Ag 0.393 0.826 0.550
Ag 0.458 0.345 0.854
Ag 0.496 0.719 0.100
Ag 0.982 0.159 0.807
Ag 0.874 0.030 0.463
Ag 0.742 0.394 0.255
Ag 0.829 0.446 0.488
Ag 0.311 0.881 0.806
Ag 0.747 0.905 0.761
B 0.104 0.088 0.116
B 0.200 0.718 0.327
B 0.005 0.493 0.969
B 0.768 0.606 0.758
B 0.961 0.769 0.116
Se 0.547 0.164 0.349
Se 0.332 0.062 0.987
Se 0.620 0.237 0.661
Se 0.559 0.590 0.896
Se 0.144 0.115 0.589
Se 0.746 0.703 0.254
S 0.975 0.727 0.950
S 0.004 0.470 0.807
S 0.280 0.579 0.490
S 0.739 0.724 0.585
S 0.187 0.626 0.201
S 0.053 0.322 0.126
S 0.149 0.954 0.301
S 0.908 0.029 0.055
Al has 4 Se/S at 2.30–2.42 Å; Ag has 3 or 4 Se/S at 2.50–3.19 Å (uncounted ones from 3.04); B has 3 or 4 Se/S at 1.77–2.07 Å.
Volume 19.81 Å³/atom. Energy +0.6 meV/atom.
By those neighbours, no two Al share an anion; the Ag polyhedra share corners and edges with one another and form a three-dimensional network; the B polyhedra share corners with one another and form chains. All the bonds between cations and anions together form a three-dimensional network.

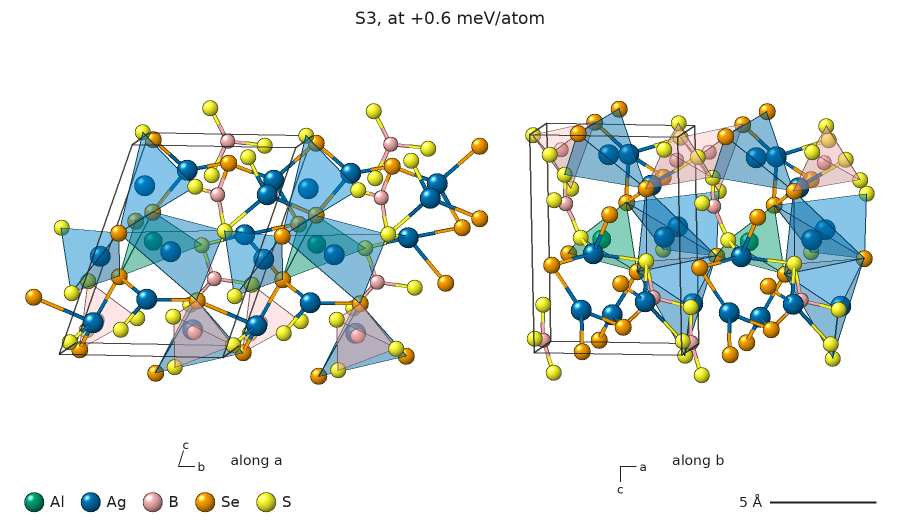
S3, at +0.6 meV/atom, seen along a (left) and along b (right), with its conventional cell outlined. Polyhedra are drawn round Al, Ag and B where four to nine neighbours enclose it.

S4, with 30 atoms in the cell that was calculated:
P1; a 7.349, b 8.214, c 10.709, α 68.4, β 81.5, γ 76.2
Al 0.399 0.280 0.518
Ag 0.519 0.942 0.283
Ag 0.375 0.804 0.576
Ag 0.571 0.209 0.002
Ag 0.474 0.767 0.071
Ag 0.952 0.164 0.804
Ag 0.890 0.056 0.465
Ag 0.687 0.427 0.121
Ag 0.794 0.424 0.482
Ag 0.299 0.885 0.825
Ag 0.736 0.903 0.755
B 0.112 0.087 0.106
B 0.200 0.715 0.327
B 0.010 0.492 0.963
B 0.773 0.598 0.756
B 0.956 0.764 0.114
Se 0.579 0.200 0.340
Se 0.600 0.238 0.689
Se 0.547 0.566 0.883
Se 0.155 0.106 0.592
Se 0.742 0.740 0.569
Se 0.737 0.665 0.241
S 0.980 0.729 0.942
S 0.314 0.082 0.975
S 0.010 0.466 0.801
S 0.277 0.578 0.491
S 0.181 0.624 0.201
S 0.051 0.321 0.123
S 0.158 0.954 0.294
S 0.903 0.021 0.062
Al has 4 Se/S at 2.32–2.41 Å; Ag has 3 or 4 Se/S at 2.46–3.00 Å; B has 3 or 4 Se/S at 1.78–2.07 Å.
Volume 19.41 Å³/atom. Energy +0.6 meV/atom.
By those neighbours, no two Al share an anion; the Ag polyhedra share corners and edges with one another and form a three-dimensional network; the B polyhedra share corners with one another and form chains. All the bonds between cations and anions together form a three-dimensional network.

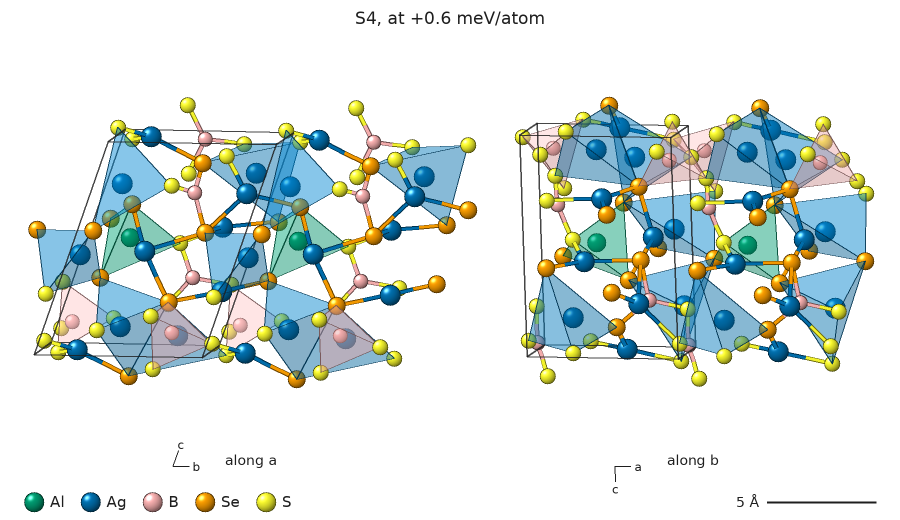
S4, at +0.6 meV/atom, seen along a (left) and along b (right), with its conventional cell outlined. Polyhedra are drawn round Al, Ag and B where four to nine neighbours enclose it.

S5, with 60 atoms in the cell that was calculated:
P1; a 8.200, b 10.869, c 14.568, α 82.3, β 76.1, γ 68.6
Al 0.258 0.527 0.203
Al 0.243 0.520 0.701
Ag 0.013 0.484 0.444
Ag 0.803 0.568 0.195
Ag 0.318 0.874 0.238
Ag 0.079 0.145 0.289
Ag 0.128 0.814 0.498
Ag 0.367 0.273 0.382
Ag 0.681 0.107 0.254
Ag 0.446 0.501 0.418
Ag 0.845 0.832 0.154
Ag 0.884 0.775 0.383
Ag 0.901 0.321 0.761
Ag 0.737 0.605 0.691
Ag 0.324 0.840 0.702
Ag 0.197 0.089 0.790
Ag 0.125 0.828 0.989
Ag 0.009 0.472 0.952
Ag 0.514 0.142 0.786
Ag 0.384 0.478 0.928
Ag 0.886 0.837 0.676
Ag 0.870 0.762 0.884
B 0.059 0.129 0.058
B 0.690 0.340 0.107
B 0.459 0.986 0.007
B 0.582 0.781 0.381
B 0.743 0.128 0.487
B 0.054 0.130 0.564
B 0.681 0.343 0.603
B 0.460 0.989 0.507
B 0.567 0.774 0.891
B 0.736 0.133 0.981
Se 0.137 0.366 0.281
Se 0.034 0.000 0.174
Se 0.219 0.676 0.320
Se 0.090 0.609 0.078
Se 0.683 0.263 0.375
Se 0.186 0.341 0.796
Se 0.013 0.024 0.689
Se 0.206 0.671 0.816
Se 0.552 0.894 0.775
Se 0.054 0.608 0.587
Se 0.696 0.587 0.877
Se 0.641 0.264 0.873
S 0.696 0.966 0.492
S 0.567 0.906 0.282
S 0.433 0.824 0.010
S 0.554 0.502 0.148
S 0.708 0.609 0.370
S 0.595 0.217 0.096
S 0.292 0.143 0.025
S 0.926 0.311 0.086
S 0.002 0.064 0.465
S 0.696 0.965 0.990
S 0.435 0.830 0.500
S 0.533 0.510 0.628
S 0.601 0.210 0.602
S 0.289 0.143 0.538
S 0.918 0.318 0.578
S 0.994 0.075 0.957
Al has 4 Se/S at 2.29–2.42 Å; Ag has 3 or 4 Se/S at 2.43–3.03 Å (uncounted ones from 3.09); B has 3 or 4 Se/S at 1.76–2.07 Å.
Volume 19.53 Å³/atom. Energy +0.6 meV/atom.
By those neighbours, no two Al share an anion; the Ag polyhedra share corners and edges with one another and form a three-dimensional network; the B polyhedra share corners with one another and form chains. All the bonds between cations and anions together form a three-dimensional network.

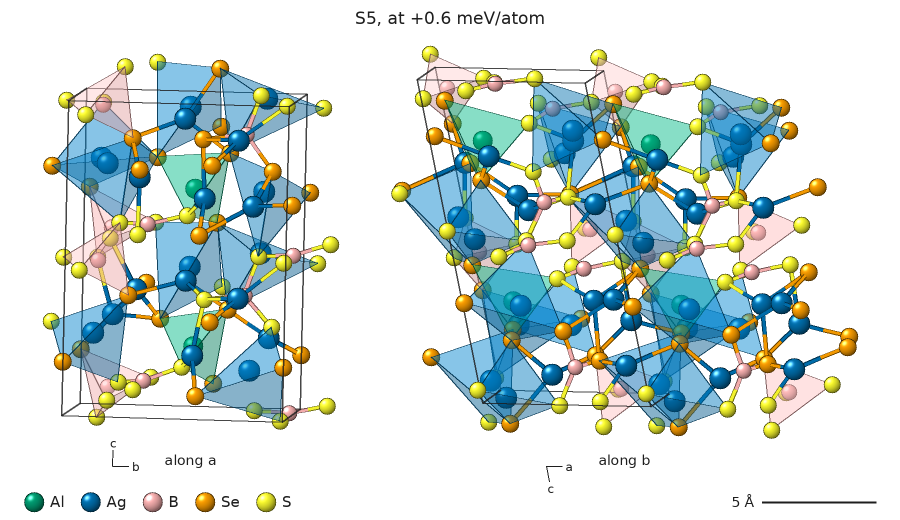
S5, at +0.6 meV/atom, seen along a (left) and along b (right), with its conventional cell outlined. Polyhedra are drawn round Al, Ag and B where four to nine neighbours enclose it.

S6, with 60 atoms in the cell that was calculated:
P1; a 8.255, b 12.142, c 12.793, α 105.1, β 101.1, γ 100.4
Al 0.299 0.067 0.536
Al 0.773 0.564 0.018
Ag 0.703 0.897 0.592
Ag 0.771 0.112 0.504
Ag 0.028 0.201 0.335
Ag 0.509 0.728 0.682
Ag 0.959 0.911 0.091
Ag 0.376 0.804 0.342
Ag 0.983 0.794 0.710
Ag 0.972 0.810 0.326
Ag 0.587 0.265 0.411
Ag 0.383 0.012 0.243
Ag 0.865 0.520 0.729
Ag 0.205 0.579 0.008
Ag 0.173 0.718 0.564
Ag 0.061 0.289 0.136
Ag 0.474 0.419 0.593
Ag 0.616 0.253 0.981
Ag 0.511 0.313 0.186
Ag 0.418 0.356 0.839
Ag 0.086 0.762 0.925
Ag 0.779 0.305 0.805
B 0.821 0.006 0.876
B 0.047 0.071 0.725
B 0.041 0.487 0.493
B 0.660 0.000 0.221
B 0.718 0.585 0.444
B 0.324 0.512 0.369
B 0.534 0.571 0.212
B 0.536 0.983 0.998
B 0.154 0.500 0.719
B 0.209 0.080 0.949
Se 0.384 0.895 0.552
Se 0.781 0.827 0.836
Se 0.151 0.021 0.345
Se 0.717 0.174 0.247
Se 0.556 0.221 0.601
Se 0.861 0.757 0.489
Se 0.892 0.402 0.026
Se 0.297 0.334 0.319
Se 0.629 0.540 0.829
Se 0.236 0.673 0.764
Se 0.026 0.719 0.113
Se 0.312 0.259 0.986
S 0.331 0.992 0.028
S 0.638 0.899 0.080
S 0.081 0.125 0.610
S 0.659 0.935 0.331
S 0.197 0.006 0.795
S 0.605 0.038 0.893
S 0.848 0.083 0.762
S 0.514 0.582 0.497
S 0.828 0.486 0.515
S 0.151 0.408 0.577
S 0.539 0.600 0.083
S 0.111 0.426 0.817
S 0.703 0.523 0.287
S 0.108 0.542 0.388
S 0.339 0.586 0.254
S 0.006 0.075 0.005
Al has 4 Se/S at 2.31–2.41 Å; Ag has 3 or 4 Se/S at 2.50–3.14 Å (uncounted ones from 3.07); B has 3 or 4 Se/S at 1.78–2.07 Å; Ag–Ag contacts of 2.75 Å.
Volume 19.64 Å³/atom. Energy +0.8 meV/atom.
By those neighbours, no two Al share an anion; the Ag polyhedra share corners and edges with one another and form a three-dimensional network; the B polyhedra share corners with one another and form chains. All the bonds between cations and anions together form a three-dimensional network.

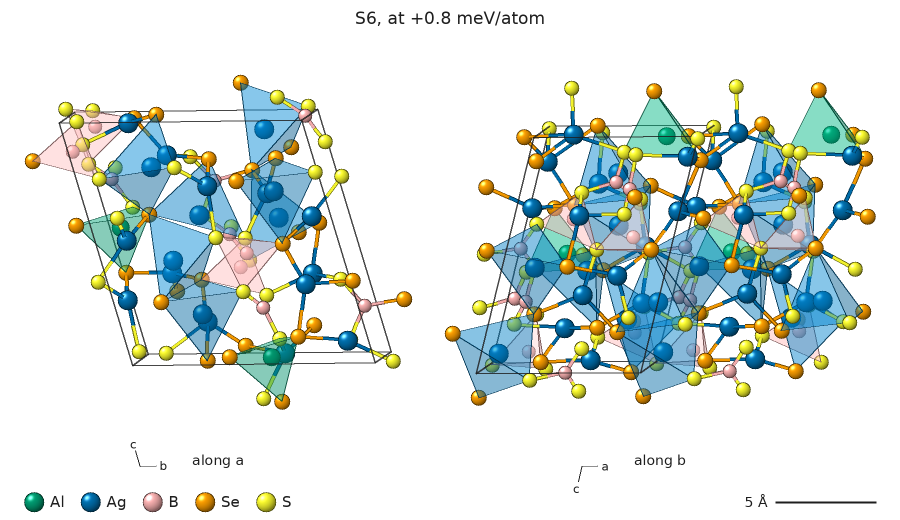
S6, at +0.8 meV/atom, seen along a (left) and along b (right), with its conventional cell outlined. Polyhedra are drawn round Al, Ag and B where four to nine neighbours enclose it.

S7, with 60 atoms in the cell that was calculated:
P1; a 8.205, b 10.838, c 14.625, α 82.5, β 76.3, γ 68.4
Al 0.256 0.523 0.202
Al 0.247 0.520 0.702
Ag 0.012 0.483 0.443
Ag 0.797 0.571 0.198
Ag 0.324 0.860 0.229
Ag 0.087 0.136 0.290
Ag 0.131 0.812 0.496
Ag 0.369 0.268 0.380
Ag 0.692 0.116 0.250
Ag 0.432 0.500 0.421
Ag 0.849 0.832 0.155
Ag 0.878 0.777 0.378
Ag 0.902 0.319 0.761
Ag 0.746 0.604 0.694
Ag 0.326 0.839 0.703
Ag 0.201 0.088 0.790
Ag 0.128 0.824 0.990
Ag 0.998 0.474 0.949
Ag 0.518 0.141 0.786
Ag 0.375 0.474 0.929
Ag 0.888 0.837 0.673
Ag 0.874 0.766 0.881
B 0.061 0.129 0.055
B 0.690 0.340 0.106
B 0.461 0.985 0.004
B 0.580 0.774 0.388
B 0.744 0.127 0.488
B 0.057 0.129 0.564
B 0.685 0.342 0.604
B 0.463 0.986 0.509
B 0.575 0.769 0.889
B 0.737 0.132 0.979
Se 0.137 0.361 0.280
Se 0.037 0.001 0.171
Se 0.213 0.674 0.319
Se 0.559 0.913 0.283
Se 0.086 0.606 0.079
Se 0.681 0.264 0.379
Se 0.186 0.341 0.796
Se 0.015 0.023 0.688
Se 0.209 0.671 0.817
Se 0.556 0.893 0.774
Se 0.062 0.605 0.586
Se 0.642 0.266 0.873
S 0.698 0.963 0.494
S 0.438 0.822 0.006
S 0.551 0.503 0.147
S 0.702 0.602 0.374
S 0.596 0.217 0.095
S 0.294 0.143 0.022
S 0.926 0.312 0.084
S 0.004 0.062 0.465
S 0.698 0.964 0.988
S 0.436 0.826 0.506
S 0.538 0.509 0.634
S 0.703 0.597 0.874
S 0.603 0.210 0.603
S 0.292 0.142 0.538
S 0.922 0.318 0.578
S 0.996 0.074 0.955
Al has 4 Se/S at 2.30–2.42 Å; Ag has 3 or 4 Se/S at 2.51–3.18 Å (uncounted ones from 2.96); B has 3 or 4 Se/S at 1.76–2.06 Å.
Volume 19.55 Å³/atom. Energy +0.9 meV/atom.
By those neighbours, no two Al share an anion; the Ag polyhedra share corners and edges with one another and form a three-dimensional network; the B polyhedra share corners with one another and form chains. All the bonds between cations and anions together form a three-dimensional network.

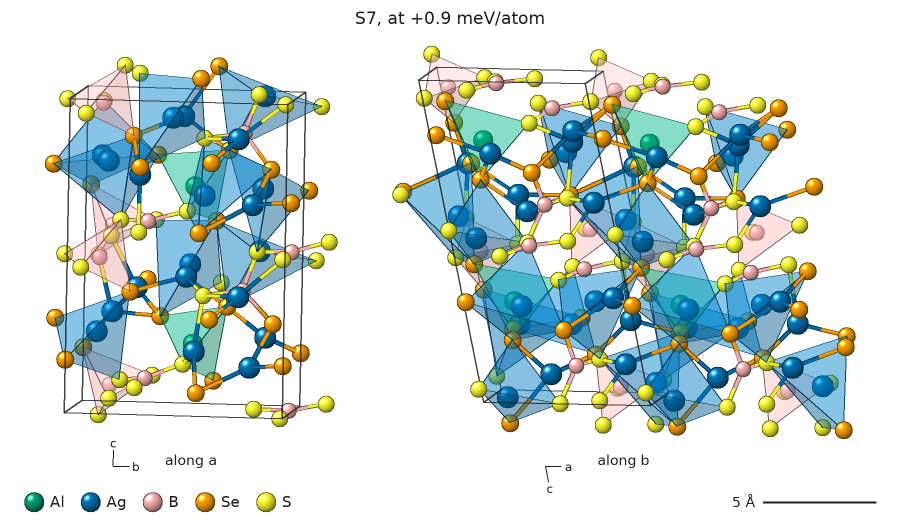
S7, at +0.9 meV/atom, seen along a (left) and along b (right), with its conventional cell outlined. Polyhedra are drawn round Al, Ag and B where four to nine neighbours enclose it.

S8, with 60 atoms in the cell that was calculated:
P1; a 7.383, b 10.788, c 15.723, α 105.7, β 102.2, γ 92.8
Al 0.384 0.126 0.600
Al 0.402 0.620 0.099
Ag 0.493 0.653 0.377
Ag 0.384 0.890 0.311
Ag 0.573 0.918 0.856
Ag 0.489 0.674 0.606
Ag 0.968 0.318 0.515
Ag 0.860 0.206 0.738
Ag 0.736 0.910 0.692
Ag 0.783 0.024 0.540
Ag 0.308 0.969 0.141
Ag 0.736 0.928 0.165
Ag 0.509 0.193 0.901
Ag 0.371 0.399 0.813
Ag 0.578 0.390 0.389
Ag 0.483 0.156 0.081
Ag 0.965 0.818 0.019
Ag 0.885 0.716 0.241
Ag 0.701 0.348 0.225
Ag 0.808 0.536 0.050
Ag 0.284 0.481 0.652
Ag 0.720 0.430 0.669
B 0.109 0.014 0.900
B 0.195 0.809 0.478
B 0.012 0.236 0.271
B 0.771 0.075 0.321
B 0.950 0.673 0.557
B 0.109 0.514 0.402
B 0.195 0.310 0.977
B 0.999 0.738 0.770
B 0.753 0.579 0.820
B 0.964 0.174 0.060
Se 0.535 0.082 0.737
Se 0.331 0.458 0.477
Se 0.603 0.224 0.540
Se 0.551 0.157 0.273
Se 0.145 0.248 0.654
Se 0.728 0.777 0.529
Se 0.580 0.568 0.226
Se 0.335 0.943 0.963
Se 0.607 0.724 0.034
Se 0.532 0.664 0.779
Se 0.165 0.745 0.154
Se 0.754 0.294 0.048
S 0.985 0.108 0.164
S 0.008 0.165 0.364
S 0.277 0.961 0.466
S 0.737 0.920 0.338
S 0.174 0.789 0.586
S 0.059 0.903 0.776
S 0.147 0.676 0.374
S 0.908 0.017 0.959
S 0.962 0.609 0.662
S 0.991 0.669 0.863
S 0.261 0.465 0.963
S 0.725 0.422 0.837
S 0.191 0.286 0.086
S 0.061 0.403 0.278
S 0.143 0.177 0.872
S 0.905 0.516 0.458
Al has 4 Se/S at 2.32–2.42 Å; Ag has 2 to 4 Se/S at 2.48–2.97 Å (uncounted ones from 3.01); B has 3 or 4 Se/S at 1.78–2.08 Å.
Volume 19.51 Å³/atom. Energy +1.1 meV/atom.
By those neighbours, no two Al share an anion; the Ag polyhedra share corners and edges with one another and form a three-dimensional network; the B polyhedra share corners with one another and form chains. All the bonds between cations and anions together form a three-dimensional network.

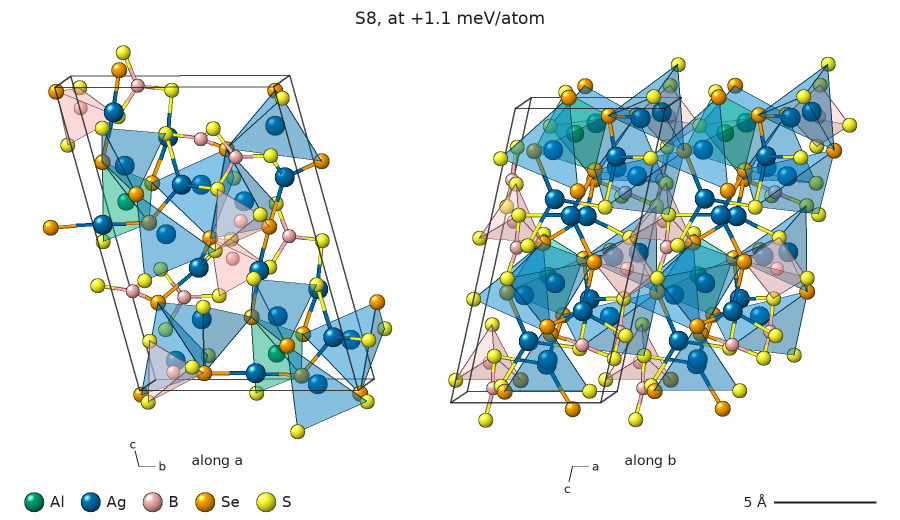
S8, at +1.1 meV/atom, seen along a (left) and along b (right), with its conventional cell outlined. Polyhedra are drawn round Al, Ag and B where four to nine neighbours enclose it.

S9, with 60 atoms in the cell that was calculated:
P1; a 7.404, b 10.961, c 15.799, α 106.6, β 102.9, γ 93.0
Al 0.385 0.115 0.604
Al 0.388 0.614 0.102
Ag 0.562 0.021 0.888
Ag 0.377 0.868 0.313
Ag 0.463 0.257 0.401
Ag 0.500 0.689 0.598
Ag 0.983 0.325 0.517
Ag 0.872 0.215 0.755
Ag 0.740 0.929 0.678
Ag 0.835 0.021 0.538
Ag 0.312 0.964 0.156
Ag 0.750 0.925 0.170
Ag 0.560 0.516 0.383
Ag 0.386 0.362 0.812
Ag 0.465 0.758 0.894
Ag 0.501 0.187 0.085
Ag 0.976 0.824 0.018
Ag 0.880 0.711 0.249
Ag 0.746 0.427 0.174
Ag 0.824 0.523 0.031
Ag 0.314 0.463 0.657
Ag 0.754 0.424 0.667
B 0.105 0.013 0.898
B 0.199 0.805 0.479
B 0.009 0.240 0.269
B 0.768 0.082 0.316
B 0.961 0.672 0.559
B 0.107 0.514 0.400
B 0.201 0.304 0.978
B 0.001 0.738 0.770
B 0.754 0.577 0.815
B 0.966 0.173 0.058
Se 0.545 0.091 0.744
Se 0.336 0.463 0.477
Se 0.619 0.209 0.551
Se 0.559 0.158 0.255
Se 0.142 0.239 0.648
Se 0.737 0.925 0.346
Se 0.743 0.773 0.524
Se 0.550 0.589 0.240
Se 0.331 0.958 0.975
Se 0.616 0.714 0.047
Se 0.146 0.738 0.148
Se 0.753 0.276 0.020
S 0.976 0.112 0.162
S 0.006 0.171 0.362
S 0.270 0.956 0.467
S 0.188 0.786 0.588
S 0.052 0.901 0.776
S 0.153 0.673 0.374
S 0.910 0.013 0.959
S 0.974 0.611 0.663
S 0.558 0.645 0.757
S 0.991 0.670 0.862
S 0.273 0.455 0.964
S 0.731 0.430 0.842
S 0.194 0.285 0.087
S 0.057 0.403 0.276
S 0.150 0.172 0.873
S 0.909 0.513 0.459
Al has 4 Se/S at 2.30–2.42 Å; Ag has 3 or 4 Se/S at 2.43–3.10 Å (uncounted ones from 3.05); B has 3 or 4 Se/S at 1.77–2.07 Å.
Volume 19.81 Å³/atom. Energy +1.2 meV/atom.
By those neighbours, no two Al share an anion; the Ag polyhedra share corners and edges with one another and form a three-dimensional network; the B polyhedra share corners with one another and form chains. All the bonds between cations and anions together form a three-dimensional network.

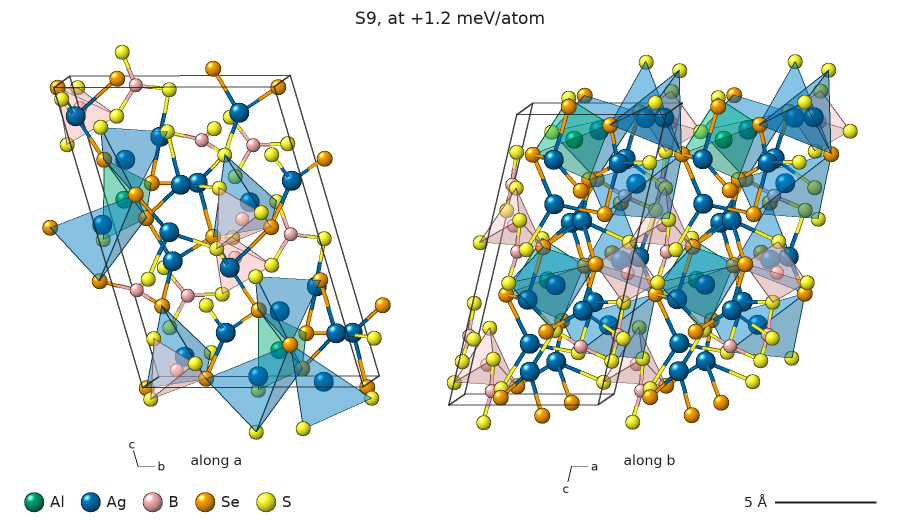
S9, at +1.2 meV/atom, seen along a (left) and along b (right), with its conventional cell outlined. Polyhedra are drawn round Al, Ag and B where four to nine neighbours enclose it.

S10, with 60 atoms in the cell that was calculated:
P1; a 8.171, b 12.278, c 12.819, α 107.2, β 100.5, γ 101.0
Al 0.291 0.061 0.537
Al 0.792 0.571 0.037
Ag 0.679 0.902 0.576
Ag 0.754 0.114 0.502
Ag 0.030 0.204 0.381
Ag 0.472 0.754 0.661
Ag 0.969 0.929 0.109
Ag 0.322 0.823 0.310
Ag 0.132 0.788 0.640
Ag 0.943 0.837 0.335
Ag 0.466 0.209 0.383
Ag 0.868 0.516 0.734
Ag 0.209 0.410 0.107
Ag 0.246 0.611 0.008
Ag 0.556 0.715 0.872
Ag 0.937 0.255 0.164
Ag 0.477 0.404 0.579
Ag 0.628 0.238 0.982
Ag 0.509 0.300 0.194
Ag 0.410 0.317 0.813
Ag 0.042 0.767 0.918
Ag 0.819 0.306 0.816
B 0.810 0.001 0.870
B 0.036 0.069 0.723
B 0.048 0.498 0.503
B 0.650 0.997 0.228
B 0.722 0.589 0.453
B 0.322 0.519 0.380
B 0.550 0.577 0.228
B 0.520 0.984 0.997
B 0.161 0.503 0.726
B 0.199 0.079 0.949
Se 0.350 0.879 0.533
Se 0.792 0.825 0.800
Se 0.177 0.030 0.342
Se 0.711 0.174 0.275
Se 0.550 0.222 0.615
Se 0.854 0.763 0.493
Se 0.891 0.404 0.043
Se 0.261 0.336 0.307
Se 0.641 0.518 0.845
Se 0.227 0.680 0.779
Se 0.047 0.731 0.114
Se 0.324 0.255 0.982
S 0.320 0.000 0.032
S 0.632 0.908 0.080
S 0.072 0.123 0.611
S 0.647 0.926 0.329
S 0.182 0.005 0.792
S 0.587 0.023 0.884
S 0.837 0.084 0.763
S 0.514 0.576 0.508
S 0.838 0.499 0.528
S 0.155 0.415 0.580
S 0.569 0.620 0.108
S 0.138 0.431 0.827
S 0.703 0.513 0.295
S 0.119 0.563 0.408
S 0.359 0.600 0.274
S 0.992 0.077 0.004
Al has 4 Se/S at 2.29–2.42 Å; Ag has 3 to 5 Se/S at 2.48–3.18 Å (uncounted ones from 3.05); B has 3 or 4 Se/S at 1.76–2.08 Å.
Volume 19.43 Å³/atom. Energy +1.5 meV/atom.
By those neighbours, no two Al share an anion; the Ag polyhedra share corners and edges with one another and form a three-dimensional network; the B polyhedra share corners with one another and form chains. All the bonds between cations and anions together form a three-dimensional network.

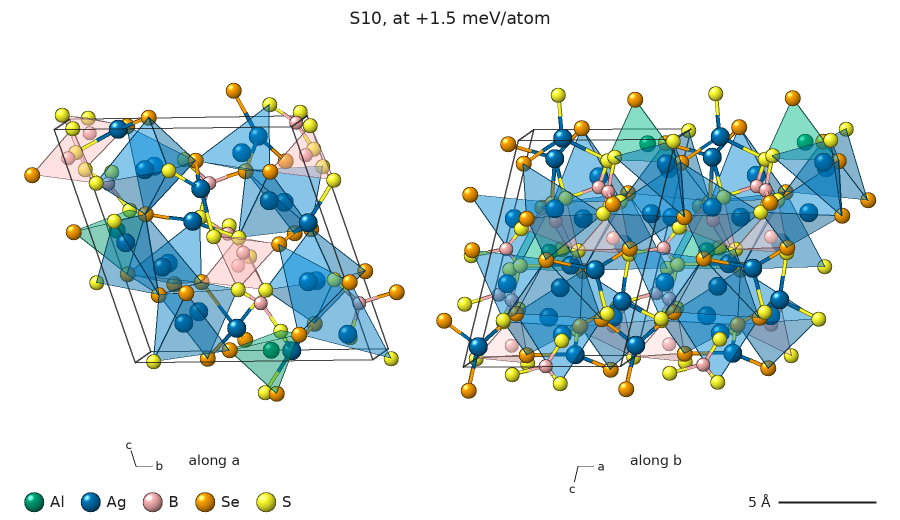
S10, at +1.5 meV/atom, seen along a (left) and along b (right), with its conventional cell outlined. Polyhedra are drawn round Al, Ag and B where four to nine neighbours enclose it.

S11, with 60 atoms in the cell that was calculated:
P1; a 7.351, b 10.856, c 15.784, α 106.3, β 101.7, γ 93.4
Al 0.385 0.119 0.611
Al 0.394 0.625 0.109
Ag 0.377 0.885 0.318
Ag 0.445 0.247 0.409
Ag 0.577 0.916 0.859
Ag 0.507 0.687 0.623
Ag 0.985 0.317 0.525
Ag 0.871 0.212 0.751
Ag 0.768 0.922 0.688
Ag 0.803 0.007 0.534
Ag 0.327 0.968 0.149
Ag 0.744 0.925 0.175
Ag 0.505 0.188 0.903
Ag 0.376 0.405 0.822
Ag 0.576 0.500 0.382
Ag 0.500 0.174 0.091
Ag 0.974 0.825 0.026
Ag 0.878 0.716 0.263
Ag 0.729 0.416 0.204
Ag 0.824 0.548 0.070
Ag 0.306 0.476 0.656
Ag 0.734 0.432 0.679
B 0.118 0.015 0.908
B 0.199 0.807 0.486
B 0.015 0.239 0.277
B 0.770 0.079 0.325
B 0.960 0.670 0.566
B 0.114 0.516 0.408
B 0.202 0.311 0.986
B 0.010 0.738 0.778
B 0.762 0.579 0.829
B 0.971 0.175 0.066
Se 0.547 0.074 0.743
Se 0.347 0.468 0.482
Se 0.625 0.214 0.559
Se 0.566 0.163 0.267
Se 0.155 0.249 0.663
Se 0.734 0.765 0.532
Se 0.543 0.599 0.250
Se 0.349 0.954 0.973
Se 0.607 0.723 0.045
Se 0.538 0.661 0.789
Se 0.151 0.748 0.159
Se 0.768 0.295 0.043
S 0.981 0.112 0.170
S 0.011 0.167 0.369
S 0.269 0.962 0.474
S 0.730 0.931 0.350
S 0.187 0.785 0.594
S 0.071 0.903 0.785
S 0.154 0.677 0.381
S 0.915 0.017 0.966
S 0.974 0.609 0.671
S 0.001 0.671 0.872
S 0.265 0.466 0.973
S 0.732 0.423 0.845
S 0.200 0.288 0.094
S 0.066 0.405 0.285
S 0.147 0.178 0.881
S 0.915 0.509 0.468
Al has 4 Se/S at 2.30–2.43 Å; Ag has 3 to 5 Se/S at 2.49–3.22 Å (uncounted ones from 3.09); B has 3 or 4 Se/S at 1.78–2.08 Å.
Volume 19.58 Å³/atom. Energy +1.6 meV/atom.
By those neighbours, no two Al share an anion; the Ag polyhedra share corners and edges with one another and form a three-dimensional network; the B polyhedra share corners with one another and form chains. All the bonds between cations and anions together form a three-dimensional network.

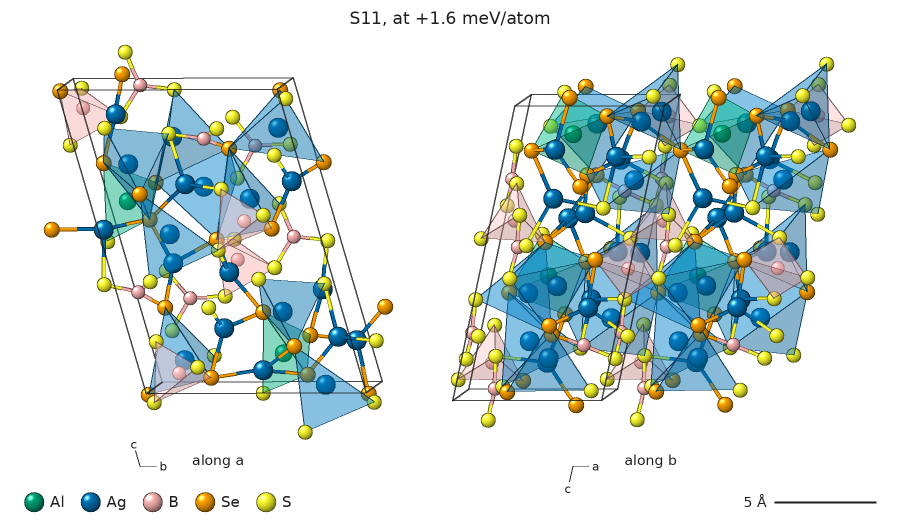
S11, at +1.6 meV/atom, seen along a (left) and along b (right), with its conventional cell outlined. Polyhedra are drawn round Al, Ag and B where four to nine neighbours enclose it.

S12, with 60 atoms in the cell that was calculated:
P1; a 8.230, b 12.085, c 12.894, α 106.0, β 101.3, γ 100.3
Al 0.254 0.066 0.534
Al 0.763 0.565 0.041
Ag 0.649 0.881 0.593
Ag 0.705 0.103 0.522
Ag 0.002 0.224 0.211
Ag 0.957 0.817 0.709
Ag 0.956 0.934 0.117
Ag 0.265 0.794 0.319
Ag 0.170 0.720 0.586
Ag 0.937 0.851 0.353
Ag 0.550 0.267 0.433
Ag 0.348 0.016 0.248
Ag 0.158 0.388 0.096
Ag 0.209 0.603 0.017
Ag 0.505 0.707 0.805
Ag 0.462 0.303 0.223
Ag 0.454 0.435 0.609
Ag 0.770 0.291 0.819
Ag 0.668 0.222 0.089
Ag 0.425 0.332 0.847
Ag 0.050 0.774 0.935
Ag 0.841 0.501 0.738
B 0.804 0.005 0.887
B 0.017 0.070 0.730
B 0.020 0.483 0.506
B 0.633 0.999 0.230
B 0.695 0.584 0.456
B 0.306 0.505 0.386
B 0.519 0.569 0.229
B 0.519 0.983 0.008
B 0.129 0.494 0.727
B 0.199 0.086 0.960
Se 0.337 0.889 0.536
Se 0.114 0.052 0.348
Se 0.716 0.174 0.280
Se 0.509 0.227 0.623
Se 0.598 0.921 0.339
Se 0.838 0.757 0.497
Se 0.843 0.386 0.038
Se 0.622 0.531 0.850
Se 0.187 0.671 0.772
Se 0.017 0.725 0.122
Se 0.109 0.417 0.837
Se 0.346 0.258 0.007
S 0.307 0.986 0.032
S 0.273 0.339 0.349
S 0.126 0.401 0.587
S 0.028 0.110 0.607
S 0.185 0.021 0.804
S 0.589 0.040 0.907
S 0.815 0.074 0.768
S 0.495 0.590 0.512
S 0.807 0.486 0.529
S 0.784 0.839 0.846
S 0.628 0.903 0.090
S 0.535 0.612 0.108
S 0.681 0.514 0.300
S 0.090 0.542 0.405
S 0.319 0.576 0.267
S 0.995 0.089 0.013
Al has 4 Se/S at 2.31–2.42 Å; Ag has 3 or 4 Se/S at 2.42–3.08 Å (uncounted ones from 3.07); B has 3 or 4 Se/S at 1.78–2.07 Å.
Volume 19.53 Å³/atom. Energy +1.7 meV/atom.
By those neighbours, no two Al share an anion; the Ag polyhedra share corners and edges with one another and form a three-dimensional network; the B polyhedra share corners with one another and form chains. All the bonds between cations and anions together form a three-dimensional network.

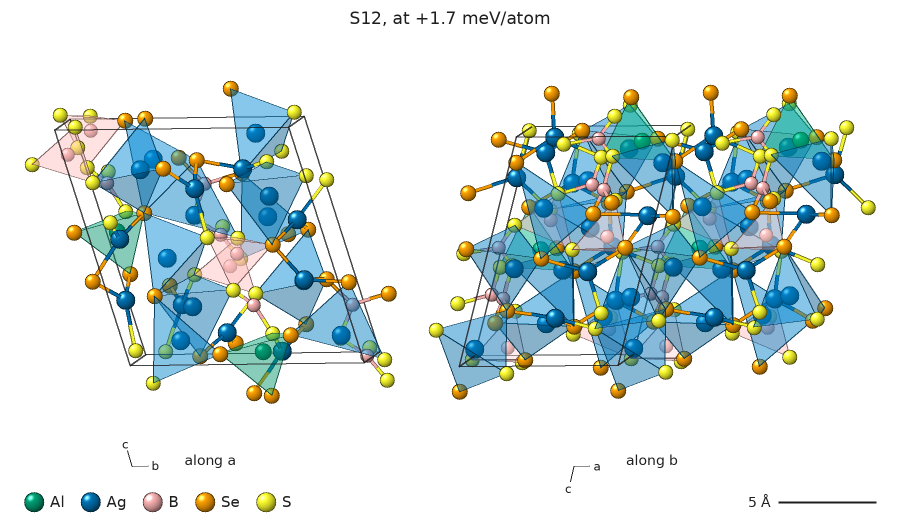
S12, at +1.7 meV/atom, seen along a (left) and along b (right), with its conventional cell outlined. Polyhedra are drawn round Al, Ag and B where four to nine neighbours enclose it.

S13, with 60 atoms in the cell that was calculated:
P1; a 8.212, b 12.242, c 12.723, α 106.2, β 99.9, γ 101.1
Al 0.314 0.072 0.545
Al 0.773 0.580 0.017
Ag 0.705 0.908 0.593
Ag 0.790 0.126 0.507
Ag 0.056 0.179 0.346
Ag 0.499 0.731 0.677
Ag 0.942 0.916 0.090
Ag 0.406 0.835 0.376
Ag 0.001 0.788 0.697
Ag 0.948 0.833 0.320
Ag 0.469 0.220 0.384
Ag 0.872 0.537 0.737
Ag 0.188 0.417 0.096
Ag 0.237 0.618 0.004
Ag 0.145 0.747 0.492
Ag 0.919 0.261 0.154
Ag 0.464 0.406 0.586
Ag 0.620 0.242 0.966
Ag 0.536 0.295 0.186
Ag 0.418 0.350 0.827
Ag 0.090 0.784 0.927
Ag 0.798 0.320 0.807
B 0.817 0.008 0.876
B 0.051 0.078 0.729
B 0.033 0.486 0.495
B 0.668 0.004 0.232
B 0.707 0.580 0.444
B 0.317 0.511 0.369
B 0.540 0.580 0.220
B 0.523 0.991 0.004
B 0.155 0.508 0.724
B 0.203 0.088 0.954
Se 0.396 0.915 0.595
Se 0.786 0.830 0.827
Se 0.216 0.015 0.347
Se 0.732 0.180 0.283
Se 0.572 0.228 0.606
Se 0.837 0.755 0.485
Se 0.874 0.413 0.033
Se 0.270 0.333 0.287
Se 0.622 0.545 0.830
Se 0.239 0.681 0.769
Se 0.028 0.730 0.112
Se 0.325 0.264 0.985
S 0.325 0.010 0.041
S 0.621 0.908 0.086
S 0.097 0.136 0.619
S 0.691 0.936 0.339
S 0.192 0.011 0.800
S 0.595 0.031 0.891
S 0.850 0.091 0.766
S 0.501 0.570 0.499
S 0.823 0.489 0.519
S 0.144 0.412 0.580
S 0.549 0.619 0.095
S 0.119 0.437 0.826
S 0.694 0.517 0.286
S 0.099 0.536 0.386
S 0.352 0.605 0.271
S 0.995 0.084 0.009
Al has 4 Se/S at 2.30–2.40 Å; Ag has 3 or 4 Se/S at 2.45–3.08 Å (uncounted ones from 3.08); B has 3 or 4 Se/S at 1.78–2.09 Å.
Volume 19.51 Å³/atom. Energy +1.7 meV/atom.
By those neighbours, no two Al share an anion; the Ag polyhedra share corners and edges with one another and form a three-dimensional network; the B polyhedra share corners with one another and form chains. All the bonds between cations and anions together form a three-dimensional network.

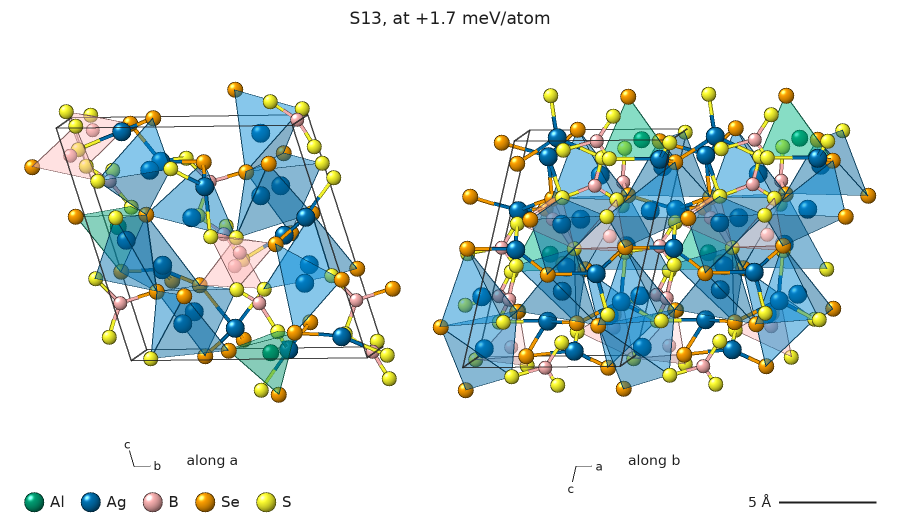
S13, at +1.7 meV/atom, seen along a (left) and along b (right), with its conventional cell outlined. Polyhedra are drawn round Al, Ag and B where four to nine neighbours enclose it.

S14, with 60 atoms in the cell that was calculated:
P1; a 8.229, b 10.667, c 14.811, α 81.6, β 76.5, γ 68.1
Al 0.274 0.511 0.203
Al 0.280 0.520 0.701
Ag 0.955 0.283 0.257
Ag 0.794 0.575 0.187
Ag 0.209 0.005 0.291
Ag 0.766 0.063 0.237
Ag 0.165 0.801 0.479
Ag 0.064 0.468 0.438
Ag 0.423 0.134 0.340
Ag 0.433 0.479 0.398
Ag 0.873 0.822 0.145
Ag 0.903 0.758 0.368
Ag 0.946 0.279 0.755
Ag 0.806 0.575 0.691
Ag 0.213 0.010 0.790
Ag 0.763 0.077 0.733
Ag 0.168 0.795 0.981
Ag 0.049 0.465 0.944
Ag 0.431 0.126 0.846
Ag 0.423 0.478 0.898
Ag 0.878 0.826 0.647
Ag 0.909 0.756 0.866
B 0.089 0.107 0.053
B 0.714 0.325 0.100
B 0.494 0.962 0.001
B 0.600 0.759 0.384
B 0.767 0.117 0.475
B 0.090 0.114 0.551
B 0.717 0.332 0.597
B 0.494 0.968 0.501
B 0.606 0.753 0.882
B 0.766 0.112 0.977
Se 0.093 0.962 0.159
Se 0.238 0.680 0.304
Se 0.563 0.887 0.273
Se 0.102 0.586 0.081
Se 0.742 0.571 0.369
Se 0.675 0.242 0.363
Se 0.197 0.341 0.789
Se 0.092 0.971 0.659
Se 0.243 0.687 0.803
Se 0.568 0.885 0.773
Se 0.107 0.591 0.579
Se 0.670 0.243 0.868
S 0.730 0.945 0.488
S 0.200 0.342 0.287
S 0.469 0.804 0.502
S 0.571 0.488 0.139
S 0.627 0.197 0.089
S 0.323 0.122 0.025
S 0.952 0.295 0.078
S 0.023 0.063 0.451
S 0.731 0.941 0.987
S 0.472 0.797 0.000
S 0.578 0.494 0.641
S 0.745 0.580 0.867
S 0.626 0.207 0.585
S 0.324 0.129 0.521
S 0.956 0.302 0.574
S 0.023 0.057 0.952
Al has 4 Se/S at 2.23–2.42 Å; Ag has 2 to 4 Se/S at 2.47–2.97 Å; B has 3 or 4 Se/S at 1.78–2.07 Å; Ag–Ag contacts of 2.75 Å.
Volume 19.50 Å³/atom. Energy +1.7 meV/atom.
By those neighbours, no two Al share an anion; the Ag polyhedra share corners and edges with one another and form a three-dimensional network; the B polyhedra share corners with one another and form chains. All the bonds between cations and anions together form a three-dimensional network.

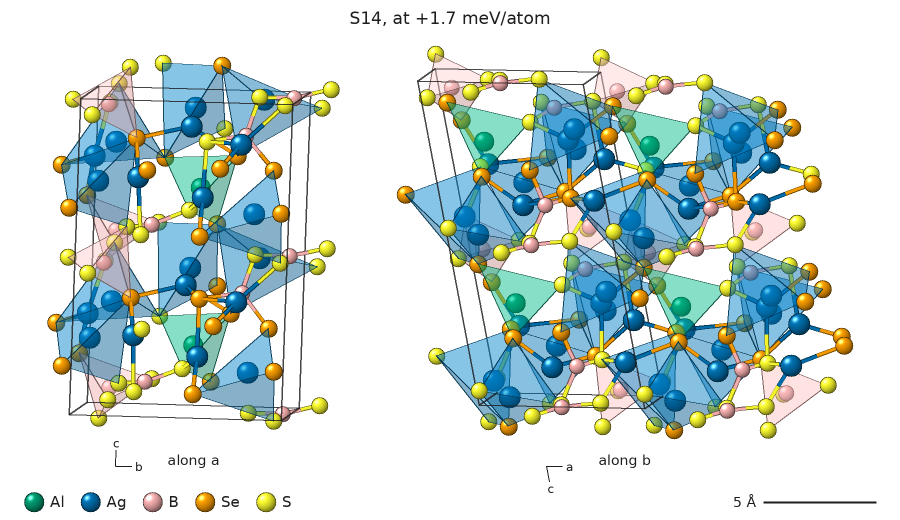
S14, at +1.7 meV/atom, seen along a (left) and along b (right), with its conventional cell outlined. Polyhedra are drawn round Al, Ag and B where four to nine neighbours enclose it.

S15, with 60 atoms in the cell that was calculated:
P1; a 8.195, b 10.861, c 14.586, α 82.3, β 76.4, γ 68.3
Al 0.257 0.524 0.203
Al 0.243 0.519 0.701
Ag 0.012 0.483 0.445
Ag 0.795 0.574 0.197
Ag 0.322 0.860 0.232
Ag 0.089 0.137 0.290
Ag 0.131 0.812 0.502
Ag 0.368 0.270 0.382
Ag 0.689 0.117 0.251
Ag 0.436 0.500 0.425
Ag 0.848 0.833 0.156
Ag 0.880 0.775 0.379
Ag 0.896 0.325 0.760
Ag 0.735 0.604 0.687
Ag 0.334 0.840 0.710
Ag 0.188 0.093 0.790
Ag 0.126 0.826 0.991
Ag 0.007 0.474 0.950
Ag 0.510 0.136 0.790
Ag 0.386 0.478 0.927
Ag 0.865 0.843 0.673
Ag 0.873 0.764 0.882
B 0.061 0.131 0.057
B 0.690 0.342 0.106
B 0.461 0.988 0.005
B 0.581 0.775 0.389
B 0.745 0.124 0.489
B 0.058 0.126 0.565
B 0.683 0.339 0.604
B 0.463 0.985 0.511
B 0.568 0.780 0.885
B 0.738 0.133 0.980
Se 0.136 0.363 0.282
Se 0.037 0.002 0.172
Se 0.216 0.672 0.321
Se 0.558 0.915 0.285
Se 0.086 0.609 0.079
Se 0.681 0.263 0.380
Se 0.185 0.340 0.796
Se 0.020 0.015 0.688
Se 0.209 0.670 0.815
Se 0.053 0.609 0.587
Se 0.697 0.591 0.872
Se 0.641 0.263 0.872
S 0.699 0.961 0.495
S 0.436 0.826 0.004
S 0.551 0.504 0.147
S 0.704 0.603 0.374
S 0.596 0.219 0.095
S 0.293 0.145 0.024
S 0.926 0.313 0.084
S 0.005 0.061 0.465
S 0.698 0.965 0.989
S 0.552 0.896 0.780
S 0.439 0.824 0.508
S 0.532 0.507 0.626
S 0.606 0.203 0.605
S 0.292 0.140 0.540
S 0.920 0.315 0.579
S 0.996 0.075 0.957
Al has 4 Se/S at 2.30–2.42 Å; Ag has 3 or 4 Se/S at 2.51–3.06 Å (uncounted ones from 2.95); B has 3 or 4 Se/S at 1.76–2.06 Å.
Volume 19.51 Å³/atom. Energy +1.7 meV/atom.
By those neighbours, no two Al share an anion; the Ag polyhedra share corners and edges with one another and form a three-dimensional network; the B polyhedra share corners with one another and form chains. All the bonds between cations and anions together form a three-dimensional network.

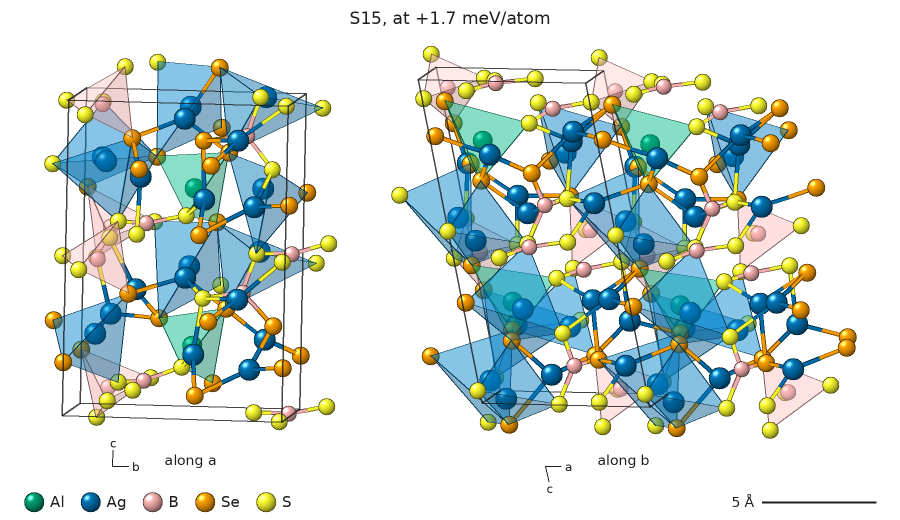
S15, at +1.7 meV/atom, seen along a (left) and along b (right), with its conventional cell outlined. Polyhedra are drawn round Al, Ag and B where four to nine neighbours enclose it.

S16, with 60 atoms in the cell that was calculated:
P1; a 9.574, b 10.908, c 12.139, α 71.3, β 82.7, γ 76.7
Al 0.917 0.532 0.313
Al 0.414 0.520 0.816
Ag 0.193 0.334 0.705
Ag 0.184 0.617 0.553
Ag 0.945 0.842 0.354
Ag 0.818 0.087 0.401
Ag 0.560 0.482 0.439
Ag 0.783 0.258 0.558
Ag 0.072 0.092 0.585
Ag 0.758 0.498 0.631
Ag 0.467 0.838 0.581
Ag 0.065 0.785 0.787
Ag 0.678 0.304 0.190
Ag 0.676 0.597 0.058
Ag 0.466 0.830 0.859
Ag 0.300 0.091 0.881
Ag 0.067 0.817 0.046
Ag 0.039 0.503 0.922
Ag 0.466 0.139 0.039
Ag 0.238 0.482 0.107
Ag 0.767 0.850 0.117
Ag 0.546 0.771 0.313
B 0.966 0.134 0.081
B 0.230 0.348 0.435
B 0.220 0.993 0.226
B 0.897 0.774 0.657
B 0.882 0.128 0.849
B 0.455 0.135 0.581
B 0.734 0.343 0.936
B 0.719 0.990 0.727
B 0.396 0.774 0.166
B 0.380 0.135 0.344
Se 0.796 0.357 0.343
Se 0.815 0.038 0.190
Se 0.778 0.674 0.416
Se 0.017 0.887 0.540
Se 0.939 0.616 0.104
Se 0.950 0.266 0.701
Se 0.289 0.344 0.889
Se 0.320 0.019 0.689
Se 0.280 0.677 0.910
Se 0.504 0.895 0.041
Se 0.448 0.602 0.609
Se 0.428 0.270 0.187
S 0.856 0.967 0.826
S 0.708 0.838 0.698
S 0.129 0.515 0.393
S 0.965 0.599 0.705
S 0.191 0.217 0.391
S 0.113 0.150 0.164
S 0.373 0.322 0.530
S 0.532 0.072 0.452
S 0.354 0.970 0.328
S 0.207 0.833 0.212
S 0.630 0.510 0.891
S 0.473 0.603 0.216
S 0.695 0.209 0.897
S 0.593 0.144 0.680
S 0.882 0.322 0.022
S 0.035 0.064 0.955
Al has 4 Se/S at 2.30–2.40 Å; Ag has 3 to 5 Se/S at 2.49–3.24 Å (uncounted ones from 2.91); B has 3 or 4 Se/S at 1.76–2.08 Å.
Volume 19.44 Å³/atom. Energy +1.8 meV/atom.
By those neighbours, no two Al share an anion; the Ag polyhedra share corners and edges with one another and form a three-dimensional network; the B polyhedra share corners with one another and form chains. All the bonds between cations and anions together form a three-dimensional network.

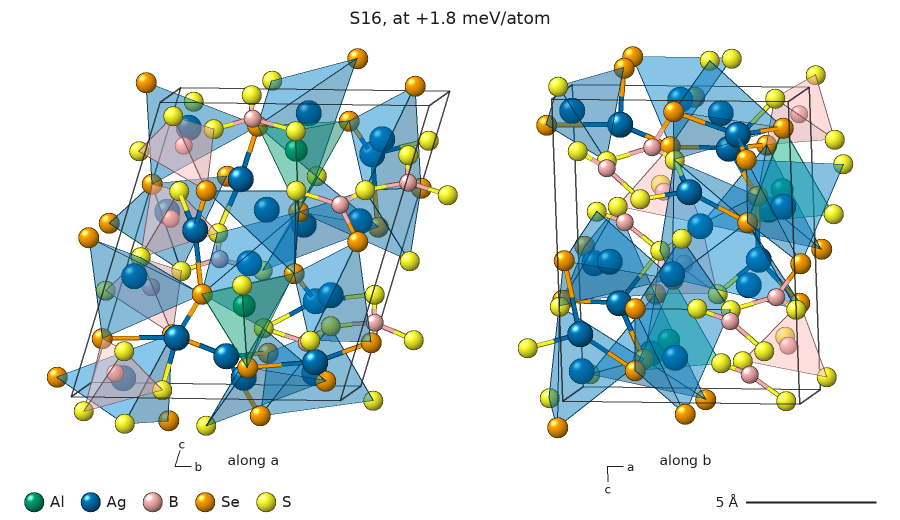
S16, at +1.8 meV/atom, seen along a (left) and along b (right), with its conventional cell outlined. Polyhedra are drawn round Al, Ag and B where four to nine neighbours enclose it.

S49, with 60 atoms in the cell that was calculated:
P1; a 9.700, b 10.969, c 12.034, α 70.4, β 81.9, γ 78.1
Al 0.417 0.535 0.817
Al 0.655 0.214 0.273
Ag 0.994 0.572 0.250
Ag 0.201 0.344 0.703
Ag 0.185 0.624 0.565
Ag 0.880 0.870 0.373
Ag 0.930 0.120 0.387
Ag 0.580 0.833 0.506
Ag 0.807 0.288 0.530
Ag 0.094 0.088 0.584
Ag 0.852 0.507 0.591
Ag 0.297 0.835 0.634
Ag 0.044 0.769 0.821
Ag 0.655 0.600 0.067
Ag 0.474 0.847 0.873
Ag 0.282 0.099 0.887
Ag 0.039 0.827 0.062
Ag 0.089 0.459 0.999
Ag 0.468 0.153 0.023
Ag 0.277 0.527 0.129
Ag 0.746 0.791 0.175
Ag 0.570 0.510 0.419
B 0.947 0.150 0.081
B 0.238 0.366 0.440
B 0.208 0.005 0.227
B 0.896 0.783 0.660
B 0.881 0.139 0.842
B 0.469 0.152 0.573
B 0.734 0.356 0.929
B 0.725 0.003 0.715
B 0.387 0.787 0.167
B 0.365 0.151 0.335
Se 0.777 0.356 0.310
Se 0.788 0.052 0.185
Se 0.749 0.677 0.406
Se 0.024 0.889 0.533
Se 0.913 0.648 0.046
Se 0.970 0.264 0.690
Se 0.296 0.351 0.888
Se 0.339 0.034 0.690
Se 0.288 0.694 0.906
Se 0.513 0.905 0.058
Se 0.442 0.618 0.608
Se 0.439 0.282 0.178
S 0.856 0.981 0.816
S 0.707 0.851 0.691
S 0.127 0.521 0.419
S 0.965 0.614 0.721
S 0.194 0.244 0.386
S 0.092 0.158 0.172
S 0.389 0.335 0.525
S 0.524 0.089 0.438
S 0.342 0.987 0.325
S 0.201 0.845 0.212
S 0.625 0.516 0.897
S 0.450 0.614 0.215
S 0.699 0.228 0.880
S 0.615 0.159 0.659
S 0.874 0.333 0.022
S 0.020 0.074 0.959
Al has 4 Se/S at 2.30–2.42 Å; Ag has 2 to 5 Se/S at 2.41–3.01 Å (uncounted ones from 3.09); B has 3 or 4 Se/S at 1.77–2.09 Å.
Volume 19.61 Å³/atom. Energy +2.8 meV/atom.
By those neighbours, no two Al share an anion; the Ag polyhedra share corners and edges with one another and form a three-dimensional network; the B polyhedra share corners with one another and form chains. All the bonds between cations and anions together form a three-dimensional network.

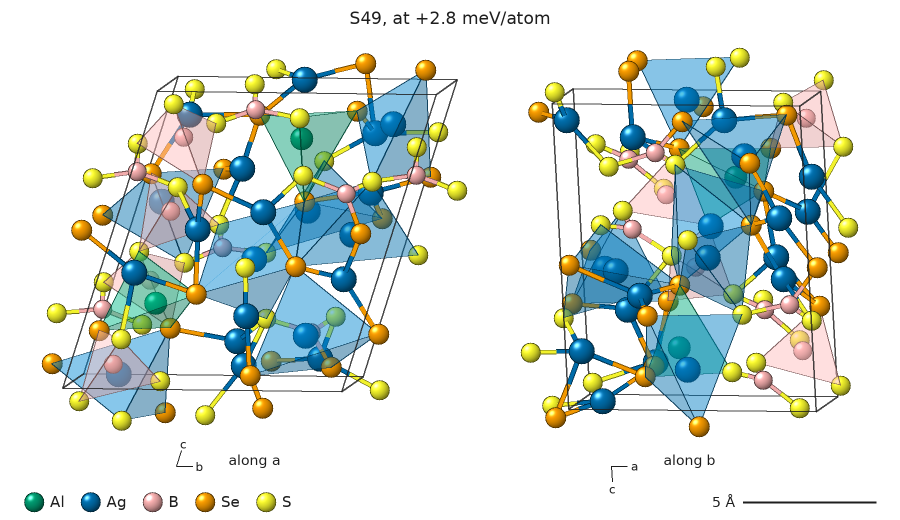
S49, at +2.8 meV/atom, seen along a (left) and along b (right), with its conventional cell outlined. Polyhedra are drawn round Al, Ag and B where four to nine neighbours enclose it.

S61, with 60 atoms in the cell that was calculated:
P1; a 8.208, b 12.371, c 12.621, α 107.5, β 98.8, γ 101.2
Al 0.315 0.053 0.535
Al 0.804 0.559 0.038
Ag 0.661 0.884 0.564
Ag 0.770 0.117 0.504
Ag 0.046 0.163 0.353
Ag 0.451 0.749 0.672
Ag 0.933 0.846 0.015
Ag 0.366 0.814 0.318
Ag 0.099 0.782 0.670
Ag 0.945 0.902 0.271
Ag 0.519 0.230 0.402
Ag 0.024 0.716 0.336
Ag 0.213 0.410 0.102
Ag 0.265 0.614 0.015
Ag 0.563 0.694 0.879
Ag 0.974 0.240 0.158
Ag 0.461 0.397 0.593
Ag 0.627 0.232 0.969
Ag 0.518 0.288 0.190
Ag 0.421 0.321 0.815
Ag 0.897 0.613 0.753
Ag 0.851 0.302 0.821
B 0.813 0.994 0.862
B 0.044 0.059 0.714
B 0.038 0.486 0.509
B 0.669 0.996 0.225
B 0.719 0.578 0.459
B 0.327 0.507 0.385
B 0.556 0.566 0.230
B 0.519 0.979 0.993
B 0.170 0.496 0.738
B 0.202 0.072 0.945
Se 0.337 0.865 0.536
Se 0.779 0.815 0.794
Se 0.258 0.029 0.337
Se 0.737 0.170 0.272
Se 0.561 0.218 0.623
Se 0.855 0.749 0.497
Se 0.892 0.393 0.053
Se 0.280 0.327 0.314
Se 0.680 0.509 0.842
Se 0.236 0.670 0.798
Se 0.051 0.720 0.125
Se 0.328 0.247 0.984
S 0.321 0.994 0.030
S 0.626 0.901 0.075
S 0.080 0.106 0.595
S 0.673 0.925 0.330
S 0.197 0.003 0.787
S 0.593 0.019 0.879
S 0.842 0.071 0.751
S 0.511 0.569 0.515
S 0.828 0.489 0.535
S 0.139 0.403 0.588
S 0.579 0.610 0.109
S 0.164 0.422 0.840
S 0.704 0.503 0.297
S 0.119 0.545 0.411
S 0.364 0.588 0.277
S 0.991 0.059 0.996
Al has 4 Se/S at 2.29–2.42 Å; Ag has 3 to 5 Se/S at 2.47–3.17 Å (uncounted ones from 3.15); B has 3 or 4 Se/S at 1.77–2.09 Å.
Volume 19.46 Å³/atom. Energy +3.2 meV/atom.
By those neighbours, no two Al share an anion; the Ag polyhedra share corners and edges with one another and form a three-dimensional network; the B polyhedra share corners with one another and form chains. All the bonds between cations and anions together form a three-dimensional network.

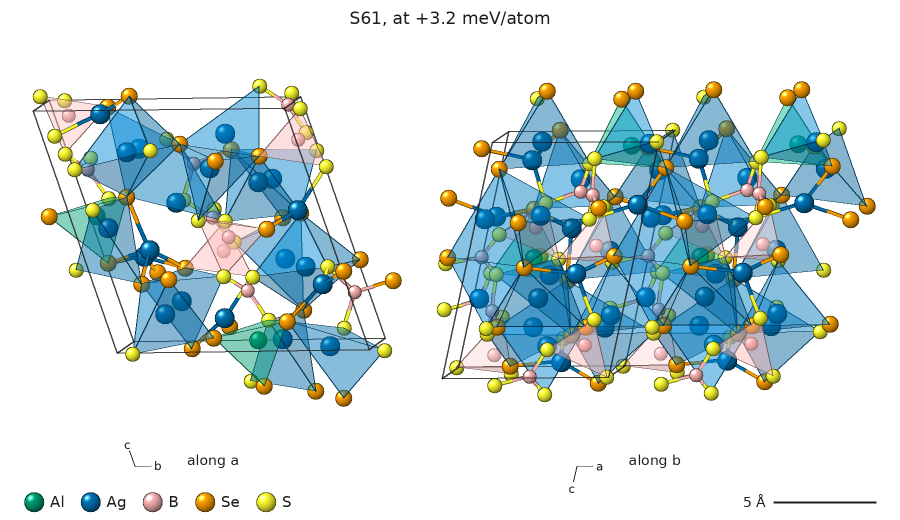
S61, at +3.2 meV/atom, seen along a (left) and along b (right), with its conventional cell outlined. Polyhedra are drawn round Al, Ag and B where four to nine neighbours enclose it.

S124, with 30 atoms in the cell that was calculated:
P1; a 7.308, b 8.255, c 10.711, α 69.7, β 87.2, γ 75.0
Al 0.578 0.254 0.518
Ag 0.477 0.781 0.303
Ag 0.619 0.649 0.594
Ag 0.588 0.854 0.800
Ag 0.409 0.719 0.064
Ag 0.892 0.074 0.822
Ag 0.116 0.508 0.494
Ag 0.436 0.345 0.131
Ag 0.243 0.032 0.518
Ag 0.960 0.317 0.365
Ag 0.388 0.254 0.893
B 0.882 0.813 0.128
B 0.787 0.980 0.340
B 0.997 0.537 0.982
B 0.233 0.655 0.762
B 0.038 0.129 0.125
Se 0.403 0.482 0.330
Se 0.632 0.941 0.014
Se 0.354 0.168 0.678
Se 0.469 0.555 0.878
Se 0.829 0.334 0.597
Se 0.258 0.101 0.254
S 0.030 0.324 0.960
S 0.994 0.720 0.822
S 0.701 0.971 0.501
S 0.255 0.705 0.587
S 0.804 0.186 0.212
S 0.954 0.568 0.137
S 0.843 0.768 0.314
S 0.073 0.933 0.058
Al has 4 Se/S at 2.34–2.38 Å; Ag has 3 to 5 Se/S at 2.52–3.09 Å (uncounted ones from 3.15); B has 3 or 4 Se/S at 1.77–2.08 Å.
Volume 19.49 Å³/atom. Energy +4.7 meV/atom.
By those neighbours, no two Al share an anion; the Ag polyhedra share corners and edges with one another and form a three-dimensional network; the B polyhedra share corners with one another and form chains. All the bonds between cations and anions together form a three-dimensional network.

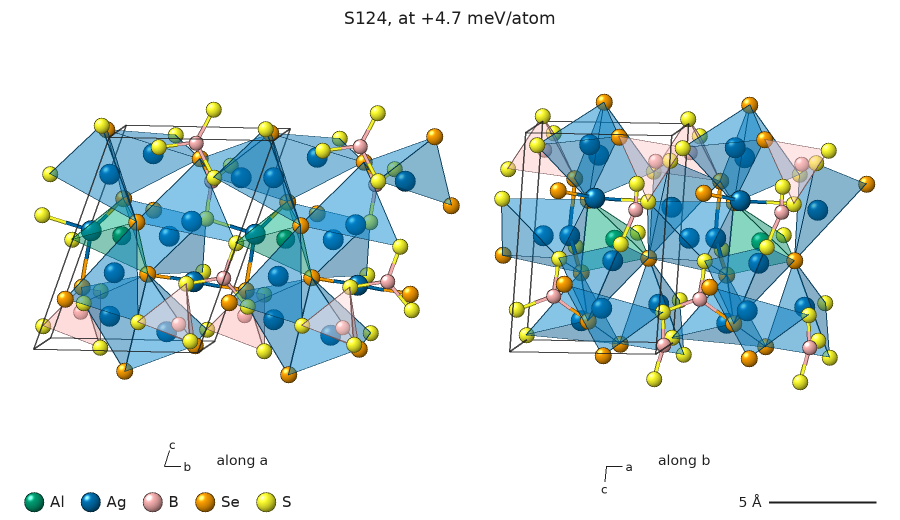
S124, at +4.7 meV/atom, seen along a (left) and along b (right), with its conventional cell outlined. Polyhedra are drawn round Al, Ag and B where four to nine neighbours enclose it.

The lowest state's formation energy from the elements is -0.316 eV per atom. It lies at +61.0 meV/atom against the lowest mixture of the competing phases that were tried. At 0 K in this potential, AlAg10B5Se6S8 is unstable against decomposition into Ag2Se, AlAgSe2, AlAgS2 and B2S3. In this potential, at 100, 200, 300, 450, 600, 750 and 900 K AlAg10B5Se6S8 is unstable, and would split into Ag2Se, AlAgS2, AlAgSe2 and B2S3.
